# Polymorphs under pressure: Ca2GaBr3O10, polymorph S15

DFT here is VASP in r²SCAN+rVV10.

The nominal charges in Ca2GaBr3O10 are Ca +2, Ga +1, Br +5 and O -2.

## The polymorphs of Ca2GaBr3O10 under pressure

Pressure favours the denser polymorph, since its free energy rises at a rate equal to its volume. All are counted from S15, which has the lowest free energy at 300 K among those calculated in DFT, though it need not have the lowest static energy. To first order, one that lies ΔF above it and differs in volume by ΔV overtakes it at P = −ΔF/ΔV, where one GPa times one Å³ is 6.2415 meV. The static energy ΔE gives a second estimate, without vibrations or the orderings' entropy.

No new runs are needed for this. A static energy is that of the polymorph's lowest state, as it was relaxed for the ranking in r²SCAN+rVV10 without a U and with spins started parallel, with no spin–orbit coupling, and a volume is the mean over its states by their shares at 300 K. The free energies are those of the polymorphs' ranking, which adds the learned potential's harmonic vibrations and the orderings' entropy to DFT's energies. A relaxation settles a volume only roughly, so a ΔV within a chosen 0.5%, here 0.101 Å³/atom, is taken to leave the crossing unresolved.

| polymorph | volume (Å³/atom) | ΔV (Å³/atom) | ΔF at 300 K (meV/atom) | static ΔE (meV/atom) | crossing at 300 K (GPa) | static crossing (GPa) |
| --- | --- | --- | --- | --- | --- | --- |
| S15 | 20.207 | 0.000 | 0.00 | 0.00 | — | — |
| S36 | 20.602 | +0.395 | +1.01 | +2.15 | none | none |
| S14 | 20.292 | +0.085 | +1.67 | +0.73 | unresolved | unresolved |
| S6 | 19.807 | -0.400 | +1.73 | -0.69 | 0.69 | already lower |
| S7 | 20.062 | -0.145 | +1.77 | +0.20 | above 1.7 | 0.22 |
| S4 | 19.900 | -0.307 | +1.82 | -0.93 | 0.95 | already lower |
| S12 | 20.383 | +0.176 | +2.15 | +0.83 | none | none |
| S5 | 19.718 | -0.489 | +2.49 | -1.43 | 0.82 | already lower |
| S1 | 19.673 | -0.534 | +2.67 | -2.23 | 0.80 | already lower |
| S2 | 19.733 | -0.474 | +2.74 | -1.96 | 0.93 | already lower |
| S3 | 19.967 | -0.240 | +2.88 | +0.08 | above 1.7 | 0.05 |
| S8 | 20.272 | +0.065 | +4.98 | +0.04 | unresolved | unresolved |
| S69 | 20.606 | +0.399 | +7.50 | +11.99 | none | none |
| S64 | 20.085 | -0.122 | +9.29 | +10.38 | above 1.7 | above 1.7 |
| S267 | 20.752 | +0.545 | +31.43 | +31.55 | none | none |
| S216 | 20.067 | -0.140 | +36.15 | +30.46 | above 1.7 | above 1.7 |

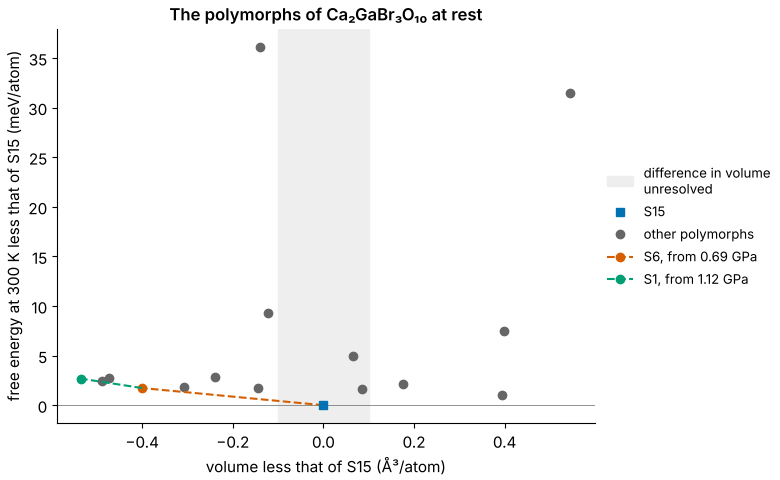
Each polymorph's free energy at 300 K against its static volume, both counted from those of S15. Pressure favours the points to the left. A dashed line leads to each polymorph that takes over, and its steepness is proportional to the pressure at which it does.

First order neglects that two polymorphs may compress differently, so it holds only at a pressure that is small beside the bulk modulus. That of S15, as Reuss's bound from its elastic tensor, is 8.6 GPa, and the order is followed to a fifth of it, 1.7 GPa. At 300 K, S6 takes over from S15 at 1.73/(0.400 × 6.2415) = 0.69 GPa. Moving their difference in volume by 0.101 either way makes that 0.55 to 0.93 GPa, and each meV per atom of error in their free energies moves it by 0.40 GPa. At 300 K, S1 takes over from S6 at 0.94/(0.134 × 6.2415) = 1.12 GPa. Moving their difference in volume by 0.101 either way makes that 0.64 to above 1.7 GPa, and each meV per atom of error in their free energies moves it by 1.20 GPa. Allowing for a volume that is up to 0.101 Å³/atom smaller than calculated, S5 might overtake S15 below 0.69 GPa. Allowing for a volume that is up to 0.101 Å³/atom smaller than calculated, S5 and S2 might overtake S6 below 1.12 GPa. Allowing for a volume that is up to 0.101 Å³/atom smaller than calculated, S5 and S2 might overtake S1 below 1.7 GPa.

warning: A takeover at over about a twelfth of the bulk modulus can be far off in first order, or not happen at all. The less dense polymorph is often the softer, so the difference in volume shrinks under pressure, which no range here covers.

### How far to trust it

The thermal terms are the learned potential's and harmonic, which is poor for a polymorph with soft modes, and nothing here measures their error. The volumes are static ones at rest, so thermal expansion is left out. Only polymorphs that were calculated in DFT are compared, so a denser one that is high at rest would be missed, and so would decomposition into other compounds. The first-order comparison has no U, whose effect on that order wasn't calculated.
